# Charges and bonding: Rb3Sb5Br28, polymorph S1

The nominal charges in Rb3Sb5Br28 are Rb +1, Sb +5 and Br -1.

It is one ordered structure, in space group P1.

Bader's analysis divides space at the surfaces across which the electron density has no gradient, so that each nucleus has a basin. The basins were found in the density of all electrons, rebuilt from the projector-augmented waves, with the weights of Yu and Trinkle in critic2. The smooth valence density was then added up in them, since a grid can't resolve the cusps at the nuclei.

The cell has 36 atoms, and these vectors in Å, which fix the axes x, y and z and all fractional coordinates: a₁ = (9.0806, 0.0127, -0.0245); a₂ = (4.3693, 12.0983, 0.0353); a₃ = (3.7205, 4.5782, 11.3544). The density is that of r²SCAN+rVV10 in VASP at 600 eV, on a 2×2×2 mesh of k-points, and is tabulated on a grid of 144×192×192 points.

```
       N       E                     dE             d eps       ncg     rms          rms(c)
DAV:   1    -0.566448982421E+03   -0.56645E+03   -0.99273E+00  4872   0.314E+01    0.457E+01
DAV:   2    -0.566385598632E+03    0.63384E-01   -0.10300E+00  5072   0.128E+01    0.292E+01
DAV:   3    -0.566368278852E+03    0.17320E-01   -0.43542E-01  5240   0.680E+00    0.707E+00
DAV:   4    -0.566361452524E+03    0.68263E-02   -0.13787E-01  5288   0.401E+00    0.369E+00
DAV:   5    -0.566364231854E+03   -0.27793E-02   -0.37845E-02  5856   0.864E-01    0.348E+00
DAV:   6    -0.566364033479E+03    0.19837E-03   -0.81902E-03  5704   0.318E-01    0.838E-01
DAV:   7    -0.566363199788E+03    0.83369E-03   -0.52530E-03  5760   0.314E-01    0.166E+00
DAV:   8    -0.566363373724E+03   -0.17394E-03   -0.28308E-03  5352   0.148E-01    0.112E+00
DAV:   9    -0.566363416375E+03   -0.42651E-04   -0.11473E-03  5440   0.147E-01    0.103E+00
DAV:  10    -0.566363347269E+03    0.69106E-04   -0.36175E-04  3752   0.867E-02    0.394E-01
DAV:  11    -0.566363331186E+03    0.16083E-04   -0.40157E-04  4496   0.811E-02    0.203E-01
DAV:  12    -0.566363334314E+03   -0.31276E-05   -0.12385E-04  3392   0.647E-02    0.112E-01
DAV:  13    -0.566363336292E+03   -0.19782E-05   -0.43067E-05  2336   0.573E-02
   1 F= -.56636334E+03 E0= -.56636334E+03  d E =-.186704E-25
```

This is critic2's table, with the atoms in order of atomic number. Volumes are in bohr³, each of 0.14818 Å³. The last column has the valence electrons in each basin, and the columns cp, ncp and mult, which label the sites, aren't used. Nor are Pop and Lap, the sums of the whole density and its Laplacian, which the cusps spoil.

```
* Integrated atomic properties
# Integrable properties 1 to 4
# Id   cp   ncp   Name  Z   mult     Volume            Pop             Lap          electrons
  1    1    1      Br   35  --   2.33795084E+02  3.66192916E+01  2.59130561E+00  7.32807457E+00
  2    2    2      Br   35  --   2.54085950E+02  3.43995281E+01 -1.58685962E-01  7.46883042E+00
  3    3    3      Br   35  --   2.42252451E+02  3.44437623E+01 -1.00813292E+01  7.43947043E+00
  4    4    4      Br   35  --   2.74077141E+02  3.43004943E+01 -2.30444567E+00  7.47242905E+00
  5    5    5      Br   35  --   2.49916405E+02  3.40991326E+01 -1.86115507E+00  7.41090543E+00
  6    6    6      Br   35  --   2.24631099E+02  3.81058193E+01 -8.80599402E+00  7.37301108E+00
  7    7    7      Br   35  --   2.67908847E+02  3.46431073E+01  3.56932093E+00  7.46831806E+00
  8    8    8      Br   35  --   2.50901802E+02  3.42387968E+01  7.23915789E-01  7.45561881E+00
  9    9    9      Br   35  --   2.34546711E+02  3.44520211E+01  1.29506393E-01  7.44818221E+00
  10   10   10     Br   35  --   2.93494781E+02  3.42420743E+01  8.26401743E+00  7.44041447E+00
  11   11   11     Br   35  --   2.68586131E+02  3.46110498E+01 -4.83537645E+00  7.38795104E+00
  12   12   12     Br   35  --   2.53492048E+02  3.43526538E+01 -4.42661203E-01  7.50133122E+00
  13   13   13     Br   35  --   2.54224758E+02  3.50023825E+01 -9.87738334E+00  7.41238078E+00
  14   14   14     Br   35  --   2.39664946E+02  3.45048815E+01  1.68299174E+00  7.46426876E+00
  15   15   15     Br   35  --   2.98533168E+02  3.41363988E+01  1.58064373E+01  7.45603803E+00
  16   16   16     Br   35  --   2.48988856E+02  3.40980123E+01 -2.39205523E-01  7.45465083E+00
  17   17   17     Br   35  --   2.47253623E+02  3.40519228E+01 -9.40308011E-01  7.43594314E+00
  18   18   18     Br   35  --   2.73884686E+02  3.51912227E+01  4.09583168E+00  7.45083432E+00
  19   19   19     Br   35  --   2.48243583E+02  3.39126423E+01  1.13695646E+00  7.08027623E+00
  20   20   20     Br   35  --   2.22032522E+02  3.41045454E+01 -1.93611622E+00  7.00462795E+00
  21   21   21     Br   35  --   2.68961980E+02  3.59828935E+01  1.97152707E+00  7.47299198E+00
  22   22   22     Br   35  --   2.57355191E+02  3.47146562E+01  1.32298687E-02  7.42065897E+00
  23   23   23     Br   35  --   2.67044848E+02  3.42715566E+01 -7.03586233E+00  7.46433703E+00
  24   24   24     Br   35  --   2.52792807E+02  3.41734522E+01 -2.33782244E+01  7.48417708E+00
  25   25   25     Br   35  --   2.59859816E+02  3.62054521E+01  6.96326629E+00  7.45802093E+00
  26   26   26     Br   35  --   2.23056398E+02  3.51544025E+01 -1.91541804E-02  6.97870704E+00
  27   27   27     Br   35  --   2.59021365E+02  3.46265607E+01 -1.28856177E+00  7.47180359E+00
  28   28   28     Br   35  --   2.52077519E+02  3.39927982E+01  2.46471908E+00  7.10221639E+00
  29   29   29     Rb   37  --   1.91657568E+02  3.63395990E+01  8.41132900E-01  8.13475963E+00
  30   30   30     Rb   37  --   2.17278288E+02  3.57189902E+01 -3.95620844E+00  8.11988544E+00
  31   31   31     Rb   37  --   2.02296759E+02  5.08589063E+01  4.88815097E+01  8.12774604E+00
  32   32   32     Sb   51  --   1.03596394E+02  4.88692644E+01  1.43910999E+00  1.31994231E+01
  33   33   33     Sb   51  --   1.82735319E+02  8.92224293E+01 -2.28830440E+01  1.36150731E+01
  34   34   34     Sb   51  --   1.02650542E+02  4.76282990E+01  1.97530958E-01  1.31785193E+01
  35   35   35     Sb   51  --   1.03551459E+02  5.17047915E+01  3.35891158E-01  1.31924429E+01
  36   36   36     Sb   51  --   1.83264189E+02  4.78080534E+01 -1.06448453E+00  1.36256786E+01
------------------------------------------------------------------------------------------------
  Sum                            8.40771504E+03  1.38078184E+03 -6.69011513E-11  2.97999998E+02
```

critic2 took 18.5 s, reading the grids included, with 16 threads (Intel(R) Xeon(R) Processor @ 2.80GHz).

The basins hold 298.000 of the cell's 298 valence electrons, and fill 1245.89 of its 1245.89 Å³. An atom's charge is the valence count that the calculation gives it, less the electrons N in its basin. Its radius is that of a sphere of the basin's volume.

| Site | Atoms | Fractional position | Valence | N | Charge (e) | Volume (Å³) | Radius (Å) |
| --- | --- | --- | --- | --- | --- | --- | --- |
| Rb1 | 1 | 0.491 0.098 0.199 | 9 | 8.135 | +0.865 | 28.40 | 1.89 |
| Rb2 | 1 | 0.853 0.592 0.974 | 9 | 8.120 | +0.880 | 32.20 | 1.97 |
| Rb3 | 1 | 0.173 0.906 0.005 | 9 | 8.128 | +0.872 | 29.98 | 1.93 |
| Sb1 | 1 | 0.681 0.999 0.877 | 15 | 13.199 | +1.801 | 15.35 | 1.54 |
| Sb2 | 1 | 0.875 0.448 0.671 | 15 | 13.615 | +1.385 | 27.08 | 1.86 |
| Sb3 | 1 | 0.991 0.001 0.331 | 15 | 13.178 | +1.822 | 15.21 | 1.54 |
| Sb4 | 1 | 0.334 0.500 0.105 | 15 | 13.192 | +1.808 | 15.34 | 1.54 |
| Sb5 | 1 | 0.482 0.544 0.450 | 15 | 13.626 | +1.374 | 27.16 | 1.86 |
| Br1 | 1 | 0.695 0.155 0.663 | 7 | 7.328 | -0.328 | 34.64 | 2.02 |
| Br2 | 1 | 0.732 0.636 0.714 | 7 | 7.469 | -0.469 | 37.65 | 2.08 |
| Br3 | 1 | 0.010 0.155 0.114 | 7 | 7.439 | -0.439 | 35.90 | 2.05 |
| Br4 | 1 | 0.618 0.383 0.044 | 7 | 7.472 | -0.472 | 40.61 | 2.13 |
| Br5 | 1 | 0.338 0.351 0.319 | 7 | 7.411 | -0.411 | 37.03 | 2.07 |
| Br6 | 1 | 0.702 0.129 0.370 | 7 | 7.373 | -0.373 | 33.29 | 2.00 |
| Br7 | 1 | 0.046 0.368 0.830 | 7 | 7.468 | -0.468 | 39.70 | 2.12 |
| Br8 | 1 | 0.563 0.873 0.826 | 7 | 7.456 | -0.456 | 37.18 | 2.07 |
| Br9 | 1 | 0.675 0.843 0.092 | 7 | 7.448 | -0.448 | 34.76 | 2.02 |
| Br10 | 1 | 0.731 0.391 0.409 | 7 | 7.440 | -0.440 | 43.49 | 2.18 |
| Br11 | 1 | 0.957 0.850 0.540 | 7 | 7.388 | -0.388 | 39.80 | 2.12 |
| Br12 | 1 | 0.458 0.633 0.147 | 7 | 7.501 | -0.501 | 37.56 | 2.08 |
| Br13 | 1 | 0.333 0.652 0.892 | 7 | 7.412 | -0.412 | 37.67 | 2.08 |
| Br14 | 1 | 0.879 0.887 0.261 | 7 | 7.464 | -0.464 | 35.51 | 2.04 |
| Br15 | 1 | 0.454 0.471 0.672 | 7 | 7.456 | -0.456 | 44.24 | 2.19 |
| Br16 | 1 | 0.400 0.115 0.941 | 7 | 7.455 | -0.455 | 36.90 | 2.07 |
| Br17 | 1 | 0.642 0.690 0.405 | 7 | 7.436 | -0.436 | 36.64 | 2.06 |
| Br18 | 1 | 0.071 0.541 0.499 | 7 | 7.451 | -0.451 | 40.59 | 2.13 |
| Br19 | 1 | 0.325 0.842 0.608 | 7 | 7.080 | -0.080 | 36.79 | 2.06 |
| Br20 | 1 | 0.509 0.960 0.504 | 7 | 7.005 | -0.005 | 32.90 | 1.99 |
| Br21 | 1 | 0.213 0.371 0.062 | 7 | 7.473 | -0.473 | 39.86 | 2.12 |
| Br22 | 1 | 0.097 0.128 0.386 | 7 | 7.421 | -0.421 | 38.14 | 2.09 |
| Br23 | 1 | 0.053 0.620 0.165 | 7 | 7.464 | -0.464 | 39.57 | 2.11 |
| Br24 | 1 | 0.276 0.880 0.279 | 7 | 7.484 | -0.484 | 37.46 | 2.08 |
| Br25 | 1 | 0.965 0.879 0.823 | 7 | 7.458 | -0.458 | 38.51 | 2.09 |
| Br26 | 1 | 0.367 0.197 0.632 | 7 | 6.979 | +0.021 | 33.05 | 1.99 |
| Br27 | 1 | 0.800 0.122 0.932 | 7 | 7.472 | -0.472 | 38.38 | 2.09 |
| Br28 | 1 | 0.111 0.196 0.628 | 7 | 7.102 | -0.102 | 37.35 | 2.07 |

For an error bar the charges were found again in r²SCAN with lighter settings: 500 eV, a 2×2×2 mesh, a grid of 108×160×160 points and no rVV10.

```
* Integrated atomic properties
# Integrable properties 1 to 4
# Id   cp   ncp   Name  Z   mult     Volume            Pop             Lap          electrons
  1    1    1      Br   35  --   2.33920921E+02  4.61467956E+01 -2.56139957E+01  7.32814349E+00
  2    2    2      Br   35  --   2.54310573E+02  4.09627276E+01  7.48768106E+00  7.46797879E+00
  3    3    3      Br   35  --   2.42304289E+02  3.73228228E+01  1.49529706E+00  7.44079431E+00
  4    4    4      Br   35  --   2.73789093E+02  3.61952659E+01  2.19544116E+00  7.47042234E+00
  5    5    5      Br   35  --   2.50533192E+02  3.39562276E+01  2.94116052E+01  7.41176689E+00
  6    6    6      Br   35  --   2.24249196E+02  3.40117335E+01  1.83861993E+01  7.37106881E+00
  7    7    7      Br   35  --   2.67711768E+02  3.72297132E+01  2.73585148E+00  7.46752273E+00
  8    8    8      Br   35  --   2.51138037E+02  3.56839838E+01 -9.62542322E-02  7.45523105E+00
  9    9    9      Br   35  --   2.34805347E+02  3.40918634E+01  1.51105971E+00  7.44958787E+00
  10   10   10     Br   35  --   2.93651144E+02  3.41979505E+01 -2.56366028E+01  7.43959950E+00
  11   11   11     Br   35  --   2.68747083E+02  3.38006739E+01 -2.74158420E-01  7.38801026E+00
  12   12   12     Br   35  --   2.53735202E+02  3.38911371E+01 -1.93984522E+01  7.50132016E+00
  13   13   13     Br   35  --   2.54572269E+02  3.47696380E+01  2.12488061E+01  7.41341521E+00
  14   14   14     Br   35  --   2.39621566E+02  3.68294967E+01  1.46458822E+00  7.46372956E+00
  15   15   15     Br   35  --   2.98785654E+02  3.42552902E+01 -1.69124728E+01  7.45526374E+00
  16   16   16     Br   35  --   2.48662211E+02  3.41043752E+01 -8.44322002E-01  7.45250298E+00
  17   17   17     Br   35  --   2.47384614E+02  3.38891125E+01 -1.08998821E+01  7.43543776E+00
  18   18   18     Br   35  --   2.73567294E+02  3.39391147E+01  3.02742221E+01  7.44911852E+00
  19   19   19     Br   35  --   2.48084278E+02  3.47980840E+01  9.01296034E-01  7.08047778E+00
  20   20   20     Br   35  --   2.22052921E+02  3.35317011E+01  5.95080980E+00  7.00495129E+00
  21   21   21     Br   35  --   2.69119733E+02  3.56271108E+01  1.78208574E+00  7.47249161E+00
  22   22   22     Br   35  --   2.57098991E+02  3.37919371E+01  3.11395083E+00  7.41964926E+00
  23   23   23     Br   35  --   2.66603100E+02  3.39265058E+01  1.95784558E-01  7.46220438E+00
  24   24   24     Br   35  --   2.52343053E+02  3.39225245E+01  1.47470247E+00  7.48204178E+00
  25   25   25     Br   35  --   2.59404747E+02  3.39067832E+01  3.66356834E+00  7.45596914E+00
  26   26   26     Br   35  --   2.22889335E+02  3.34088038E+01  2.39185019E+00  6.97878747E+00
  27   27   27     Br   35  --   2.59196556E+02  3.39718227E+01  3.36004551E+00  7.47145880E+00
  28   28   28     Br   35  --   2.51930570E+02  3.36232364E+01  3.81830623E+00  7.10176919E+00
  29   29   29     Rb   37  --   1.91846982E+02  3.50416382E+01  7.85654002E-02  8.13312783E+00
  30   30   30     Rb   37  --   2.17318322E+02  3.61093520E+01 -9.35647887E+00  8.11768555E+00
  31   31   31     Rb   37  --   2.02288132E+02  3.48662777E+01 -5.11270248E+00  8.12579256E+00
  32   32   32     Sb   51  --   1.03777390E+02  4.69215703E+01 -6.25354051E+00  1.32053474E+01
  33   33   33     Sb   51  --   1.82631590E+02  4.68656208E+01 -2.56616087E+00  1.36169193E+01
  34   34   34     Sb   51  --   1.02838161E+02  6.13307914E+01 -1.91476576E+00  1.31848370E+01
  35   35   35     Sb   51  --   1.03748392E+02  7.47410876E+01 -9.01120391E+00  1.31985784E+01
  36   36   36     Sb   51  --   1.83053328E+02  1.12441199E+02 -9.05072384E+00  1.36269983E+01
------------------------------------------------------------------------------------------------
  Sum                            8.40771504E+03  1.43410397E+03  2.53610466E-11  2.98000001E+02
```

critic2 took 12.5 s, reading the grids included, with 16 threads (Intel(R) Xeon(R) Processor).

Then they were found with those settings in the hybrid HSE06.

```
       N       E                     dE             d eps       ncg     rms          rms(c)
DAV:   1    -0.123105960116E+03   -0.12311E+03   -0.52656E+00  3984   0.126E+01    0.357E+00
DAV:   2    -0.123189850185E+03   -0.83890E-01   -0.61771E-01  4616   0.574E+00    0.943E+00
DAV:   3    -0.123194649608E+03   -0.47994E-02   -0.51575E-02  4200   0.112E+00    0.679E+00
DAV:   4    -0.123194156045E+03    0.49356E-03   -0.85067E-03  2648   0.510E-01    0.563E+00
DAV:   5    -0.123194047534E+03    0.10851E-03   -0.63069E-03  2488   0.402E-01    0.419E+00
DAV:   6    -0.123194063005E+03   -0.15471E-04   -0.16119E-03  1648   0.537E-01    0.317E+00
DAV:   7    -0.123194082840E+03   -0.19835E-04   -0.10402E-03  1504   0.456E-01    0.237E+00
DAV:   8    -0.123194165347E+03   -0.82507E-04   -0.11473E-03  1520   0.557E-01    0.179E+00
DAV:   9    -0.123194269075E+03   -0.10373E-03   -0.11203E-03  1488   0.496E-01    0.134E+00
DAV:  10    -0.123194366657E+03   -0.97582E-04   -0.85103E-04  1472   0.553E-01    0.101E+00
DAV:  11    -0.123194464912E+03   -0.98255E-04   -0.88094E-04  1504   0.460E-01    0.748E-01
DAV:  12    -0.123194546700E+03   -0.81788E-04   -0.68447E-04  1472   0.520E-01    0.564E-01
DAV:  13    -0.123194622614E+03   -0.75914E-04   -0.66233E-04  1488   0.398E-01    0.413E-01
DAV:  14    -0.123194679933E+03   -0.57319E-04   -0.49709E-04  1472   0.451E-01
   1 F= -.12319468E+03 E0= -.12319468E+03  d E =-.159804E-18
```

```
* Integrated atomic properties
# Integrable properties 1 to 4
# Id   cp   ncp   Name  Z   mult     Volume            Pop             Lap          electrons
  1    1    1      Br   35  --   2.34384658E+02  4.61617992E+01 -2.40906995E+01  7.34296847E+00
  2    2    2      Br   35  --   2.54565973E+02  4.09730219E+01  7.42874027E+00  7.47851680E+00
  3    3    3      Br   35  --   2.42490319E+02  3.73338425E+01  1.74280840E+00  7.45102421E+00
  4    4    4      Br   35  --   2.73594615E+02  3.61941818E+01  2.10618279E+00  7.46958774E+00
  5    5    5      Br   35  --   2.50449004E+02  3.39565868E+01  2.86828068E+01  7.41214131E+00
  6    6    6      Br   35  --   2.24796157E+02  3.40337034E+01  1.81046337E+01  7.39177114E+00
  7    7    7      Br   35  --   2.68193844E+02  3.72423036E+01  2.55840536E+00  7.48079607E+00
  8    8    8      Br   35  --   2.51015904E+02  3.56840764E+01 -4.94932752E-03  7.45502627E+00
  9    9    9      Br   35  --   2.34882759E+02  3.40985566E+01  1.54761173E+00  7.45583896E+00
  10   10   10     Br   35  --   2.94713900E+02  3.42122805E+01 -2.57888605E+01  7.45418614E+00
  11   11   11     Br   35  --   2.68819984E+02  3.38008195E+01 -4.51329077E-01  7.38757893E+00
  12   12   12     Br   35  --   2.53696014E+02  3.38953426E+01 -1.83446259E+01  7.50564704E+00
  13   13   13     Br   35  --   2.54483000E+02  3.47728627E+01  2.04486886E+01  7.41673465E+00
  14   14   14     Br   35  --   2.39574138E+02  3.68332754E+01  2.09215584E+00  7.46674204E+00
  15   15   15     Br   35  --   2.99780285E+02  3.42665795E+01 -1.73877483E+01  7.46766586E+00
  16   16   16     Br   35  --   2.48459040E+02  3.41048800E+01 -6.81644821E-01  7.45276357E+00
  17   17   17     Br   35  --   2.47973422E+02  3.39035894E+01 -1.36722503E+01  7.44998291E+00
  18   18   18     Br   35  --   2.74112319E+02  3.39493849E+01  2.94743510E+01  7.46035909E+00
  19   19   19     Br   35  --   2.48244884E+02  3.48076173E+01  1.22939870E+00  7.08926627E+00
  20   20   20     Br   35  --   2.21690830E+02  3.35243105E+01  5.82001479E+00  6.99678851E+00
  21   21   21     Br   35  --   2.68791814E+02  3.56271813E+01  1.53033282E+00  7.47280157E+00
  22   22   22     Br   35  --   2.56944037E+02  3.37938238E+01  3.31138728E+00  7.42076967E+00
  23   23   23     Br   35  --   2.66298614E+02  3.39253410E+01  3.54639583E-01  7.46129951E+00
  24   24   24     Br   35  --   2.52305678E+02  3.39255055E+01  1.59515716E+00  7.48441063E+00
  25   25   25     Br   35  --   2.59218444E+02  3.39087414E+01  3.80389172E+00  7.45764432E+00
  26   26   26     Br   35  --   2.22514441E+02  3.33981548E+01  8.45989414E-02  6.96860258E+00
  27   27   27     Br   35  --   2.59122343E+02  3.39737436E+01  3.31223717E+00  7.47333153E+00
  28   28   28     Br   35  --   2.51950792E+02  3.36244287E+01  3.96493559E+00  7.10337546E+00
  29   29   29     Rb   37  --   1.92041328E+02  3.50420651E+01 -1.87305087E-01  8.13284440E+00
  30   30   30     Rb   37  --   2.17879666E+02  3.61101044E+01 -9.11106587E+00  8.11864779E+00
  31   31   31     Rb   37  --   2.02692258E+02  3.48668436E+01 -4.99740435E+00  8.12595751E+00
  32   32   32     Sb   51  --   1.03275132E+02  4.68943539E+01 -6.11773150E+00  1.31787505E+01
  33   33   33     Sb   51  --   1.81364441E+02  4.68333080E+01 -2.46716386E+00  1.35857162E+01
  34   34   34     Sb   51  --   1.02360058E+02  6.13053812E+01 -3.05715969E+00  1.31596905E+01
  35   35   35     Sb   51  --   1.03273414E+02  7.47144416E+01 -8.47772594E+00  1.31727638E+01
  36   36   36     Sb   51  --   1.81761525E+02  1.12410261E+02 -4.35531399E+00  1.35980089E+01
------------------------------------------------------------------------------------------------
  Sum                            8.40771504E+03  1.43410269E+03 -8.10258527E-11  2.98000001E+02
```

The error bar is the root of the sum of the squares of the two changes in each element's mean. It covers the settings and the choice between these two functionals, and not the choice of how to divide space. The runs have the same k-points, so it doesn't cover those either.

| Element | First run (e) | Lighter settings (e) | HSE06 (e) | ± |
| --- | --- | --- | --- | --- |
| Rb | +0.873 | +0.874 | +0.874 | 0.002 |
| Sb | +1.638 | +1.633 | +1.661 | 0.028 |
| Br | -0.386 | -0.385 | -0.390 | 0.005 |

Hirshfeld's rule divides space otherwise. It shares the density at each point among the atoms in proportion to their free, neutral densities, and usually gives smaller charges. Here it was applied to the smooth valence density of the first run.

```
* Integrated atomic properties
# Integrable properties 1 to 4
# Id   cp   ncp   Name  Z   mult     Volume            Pop             Lap          electrons
  1    1    1      Br   35  --   2.17236960E+02  3.63582053E+01 -4.43357700E-01  7.07212307E+00
  2    2    2      Br   35  --   2.23275630E+02  3.40548015E+01 -5.76288140E-01  7.13131508E+00
  3    3    3      Br   35  --   2.11323217E+02  3.41097774E+01 -6.37100341E-01  7.11243349E+00
  4    4    4      Br   35  --   2.34002454E+02  3.39435854E+01 -6.81348372E-01  7.12325130E+00
  5    5    5      Br   35  --   2.25275784E+02  3.37921423E+01 -5.40569392E-01  7.11046814E+00
  6    6    6      Br   35  --   2.06739345E+02  3.78049541E+01 -5.45043500E-01  7.07857989E+00
  7    7    7      Br   35  --   2.31528983E+02  3.42930105E+01 -5.98228697E-01  7.12507106E+00
  8    8    8      Br   35  --   2.19245757E+02  3.38851753E+01 -6.51484292E-01  7.10988215E+00
  9    9    9      Br   35  --   2.04631272E+02  3.40917251E+01 -6.95536250E-01  7.09580365E+00
  10   10   10     Br   35  --   2.56404005E+02  3.39212075E+01 -5.32819529E-01  7.12531211E+00
  11   11   11     Br   35  --   2.43808479E+02  3.43346797E+01 -4.52879653E-01  7.11759609E+00
  12   12   12     Br   35  --   2.14908110E+02  3.39681898E+01 -7.52618873E-01  7.12492027E+00
  13   13   13     Br   35  --   2.22062431E+02  3.46842987E+01 -5.91737992E-01  7.10131202E+00
  14   14   14     Br   35  --   2.10867689E+02  3.41529099E+01 -6.54950536E-01  7.12038386E+00
  15   15   15     Br   35  --   2.64657890E+02  3.38078876E+01 -5.46326294E-01  7.13345510E+00
  16   16   16     Br   35  --   2.18483624E+02  3.37459519E+01 -6.60677156E-01  7.11095097E+00
  17   17   17     Br   35  --   2.21423316E+02  3.37255565E+01 -5.43015548E-01  7.11577602E+00
  18   18   18     Br   35  --   2.45288590E+02  3.48664837E+01 -5.32831214E-01  7.13234275E+00
  19   19   19     Br   35  --   2.39456764E+02  3.38529606E+01 -1.25246506E-01  7.02110399E+00
  20   20   20     Br   35  --   2.14692887E+02  3.40922144E+01 -9.50891986E-02  6.99412674E+00
  21   21   21     Br   35  --   2.28858437E+02  3.56181700E+01 -6.84347685E-01  7.11652614E+00
  22   22   22     Br   35  --   2.32169152E+02  3.44046917E+01 -5.36261340E-01  7.11748884E+00
  23   23   23     Br   35  --   2.33018786E+02  3.39186908E+01 -6.60610734E-01  7.11932748E+00
  24   24   24     Br   35  --   2.18287457E+02  3.38059447E+01 -7.03901780E-01  7.12473340E+00
  25   25   25     Br   35  --   2.24930754E+02  3.58530559E+01 -6.65994122E-01  7.11364854E+00
  26   26   26     Br   35  --   2.17533641E+02  3.51672801E+01 -3.85493362E-02  6.99204336E+00
  27   27   27     Br   35  --   2.23645341E+02  3.42662989E+01 -6.81137544E-01  7.11939204E+00
  28   28   28     Br   35  --   2.36528654E+02  3.38892236E+01 -2.27359177E-01  6.99975926E+00
  29   29   29     Rb   37  --   2.96786898E+02  3.70721090E+01  1.85804426E+00  8.84805888E+00
  30   30   30     Rb   37  --   3.71762472E+02  3.64121592E+01  1.75263106E+00  8.79716999E+00
  31   31   31     Rb   37  --   3.17713060E+02  5.15750144E+01  1.80881286E+00  8.82612380E+00
  32   32   32     Sb   51  --   1.79925124E+02  5.02380041E+01  2.12417257E+00  1.45395574E+01
  33   33   33     Sb   51  --   2.66398462E+02  9.02001407E+01  1.60022620E+00  1.45749871E+01
  34   34   34     Sb   51  --   1.81753929E+02  4.90196726E+01  2.17295960E+00  1.45403860E+01
  35   35   35     Sb   51  --   1.84436500E+02  5.30778406E+01  2.11556829E+00  1.45369054E+01
  36   36   36     Sb   51  --   2.68653184E+02  4.87778314E+01  1.62289605E+00  1.45776825E+01
------------------------------------------------------------------------------------------------
  Sum                            8.40771504E+03  1.38078184E+03 -7.12632442E-09  2.97999998E+02
```

critic2 took 40.8 s, reading the grids included, with 16 threads (Intel(R) Xeon(R) Processor @ 2.80GHz).

| Element | Valence | Mean N | Hirshfeld charge (e) | Bader charge (e) |
| --- | --- | --- | --- | --- |
| Rb | 9 | 8.824 | +0.176 | +0.873 |
| Sb | 15 | 14.554 | +0.446 | +1.638 |
| Br | 7 | 7.099 | -0.099 | -0.386 |

The nominal charges are oxidation states that were assumed with the composition, and not calculated, so they need not be this structure's. Against them the mean Bader charges are Rb +0.87 for +1 (87%), Sb +1.64 for +5 (33%) and Br -0.39 for -1 (39%).

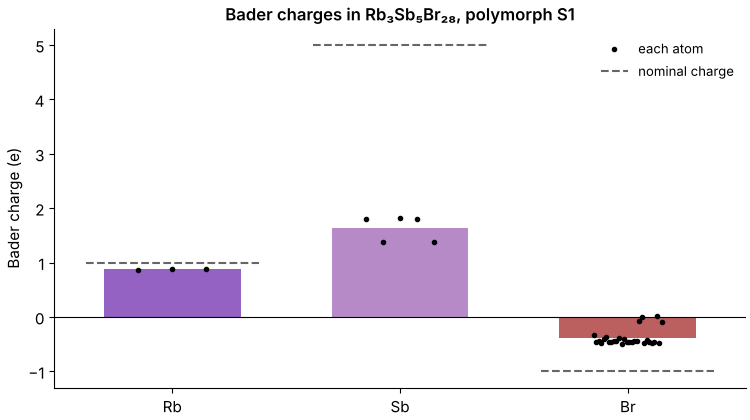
The Bader charge of each atom (dots) and each element's mean (bars), with the assumed nominal charges (dashed).

Neighbours are pairs with no third atom in the sphere that they span, and within 1.2 times either atom's nearest distance, with each distance scaled by the two covalent radii. A contact with under a fifth of the density of the densest one between the same elements is left out, as is one whose line dips twice. Along each pair's straight line the density of all electrons was interpolated, and its least value found. That lies close to the bond critical point of an unbent bond. It is low where closed shells touch, and higher where electrons are shared. Its place divides the distance into two radii.

| Pair | Distance (Å) | In the cell | Least density (e/Å³) | First radius (Å) | Second radius (Å) |
| --- | --- | --- | --- | --- | --- |
| Br19–Br20 | 2.351 | 1 | 0.675 | 1.20 | 1.15 |
| Br26–Br28 | 2.351 | 1 | 0.675 | 1.15 | 1.20 |
| Br20–Br6 | 2.883 | 1 | 0.226 | 1.38 | 1.50 |
| Sb2–Br18 | 2.518 | 1 | 0.540 | 1.18 | 1.33 |
| Sb3–Br11 | 2.523 | 1 | 0.550 | 1.19 | 1.34 |
| Sb5–Br17 | 2.530 | 1 | 0.532 | 1.19 | 1.34 |
| Sb5–Br15 | 2.535 | 1 | 0.524 | 1.19 | 1.34 |
| Sb2–Br2 | 2.540 | 1 | 0.521 | 1.19 | 1.35 |
| Sb5–Br10 | 2.540 | 1 | 0.521 | 1.19 | 1.35 |
| Sb2–Br7 | 2.549 | 1 | 0.512 | 1.20 | 1.35 |
| Sb3–Br22 | 2.554 | 1 | 0.522 | 1.20 | 1.35 |
| Sb4–Br5 | 2.559 | 1 | 0.518 | 1.20 | 1.36 |
| Sb4–Br13 | 2.575 | 1 | 0.508 | 1.21 | 1.36 |
| Sb4–Br21 | 2.581 | 1 | 0.497 | 1.21 | 1.37 |
| Sb1–Br8 | 2.583 | 1 | 0.496 | 1.21 | 1.37 |
| Sb1–Br16 | 2.583 | 1 | 0.497 | 1.21 | 1.37 |
| Sb1–Br25 | 2.586 | 1 | 0.494 | 1.22 | 1.37 |
| Sb1–Br1 | 2.588 | 1 | 0.496 | 1.22 | 1.37 |
| Sb3–Br14 | 2.588 | 1 | 0.492 | 1.22 | 1.37 |
| Sb4–Br23 | 2.591 | 1 | 0.490 | 1.22 | 1.37 |
| Sb3–Br24 | 2.592 | 1 | 0.486 | 1.22 | 1.37 |
| Sb1–Br9 | 2.598 | 1 | 0.484 | 1.22 | 1.38 |
| Sb1–Br27 | 2.598 | 1 | 0.484 | 1.22 | 1.38 |
| Sb4–Br4 | 2.599 | 1 | 0.482 | 1.22 | 1.38 |
| Sb3–Br3 | 2.611 | 1 | 0.474 | 1.23 | 1.38 |
| Sb3–Br6 | 2.624 | 1 | 0.461 | 1.23 | 1.39 |
| Sb4–Br12 | 2.627 | 1 | 0.457 | 1.23 | 1.39 |
| Rb1–Br6 | 3.508 | 1 | 0.061 | 1.65 | 1.86 |
| Rb1–Br16 | 3.537 | 1 | 0.058 | 1.66 | 1.87 |
| Rb1–Br20 | 3.541 | 1 | 0.057 | 1.66 | 1.88 |
| Rb3–Br14 | 3.555 | 1 | 0.056 | 1.67 | 1.88 |
| Rb2–Br2 | 3.560 | 1 | 0.055 | 1.67 | 1.89 |
| Rb1–Br24 | 3.581 | 1 | 0.053 | 1.68 | 1.90 |
| Rb3–Br25 | 3.587 | 1 | 0.052 | 1.69 | 1.90 |
| Rb1–Br21 | 3.594 | 1 | 0.051 | 1.69 | 1.90 |
| Rb3–Br16 | 3.600 | 1 | 0.051 | 1.69 | 1.91 |
| Rb2–Br21 | 3.605 | 1 | 0.050 | 1.69 | 1.91 |
| Rb3–Br8 | 3.619 | 1 | 0.049 | 1.70 | 1.92 |
| Rb2–Br23 | 3.624 | 1 | 0.049 | 1.70 | 1.92 |
| Rb2–Br12 | 3.633 | 1 | 0.047 | 1.71 | 1.93 |
| Rb3–Br27 | 3.639 | 1 | 0.047 | 1.71 | 1.93 |
| Rb3–Br12 | 3.639 | 1 | 0.047 | 1.71 | 1.93 |
| Rb2–Br4 | 3.648 | 1 | 0.046 | 1.71 | 1.93 |
| Rb2–Br25 | 3.682 | 1 | 0.044 | 1.73 | 1.95 |
| Rb1–Br14 | 3.689 | 1 | 0.043 | 1.73 | 1.96 |
| Rb1–Br22 | 3.690 | 1 | 0.043 | 1.73 | 1.96 |
| Rb1–Br27 | 3.709 | 1 | 0.041 | 1.74 | 1.97 |
| Rb3–Br23 | 3.713 | 1 | 0.041 | 1.75 | 1.97 |
| Rb1–Br4 | 3.726 | 1 | 0.040 | 1.75 | 1.97 |
| Rb3–Br24 | 3.730 | 1 | 0.040 | 1.75 | 1.98 |
| Rb3–Br3 | 3.730 | 1 | 0.040 | 1.75 | 1.98 |
| Rb2–Br8 | 3.747 | 1 | 0.039 | 1.76 | 1.99 |
| Rb2–Br7 | 3.757 | 1 | 0.037 | 1.77 | 1.99 |
| Rb1–Br9 | 3.783 | 1 | 0.035 | 1.78 | 2.00 |
| Rb3–Br13 | 3.811 | 1 | 0.034 | 1.79 | 2.02 |
| Rb2–Br9 | 3.818 | 1 | 0.033 | 1.79 | 2.02 |
| Rb1–Br5 | 3.865 | 1 | 0.031 | 1.82 | 2.05 |

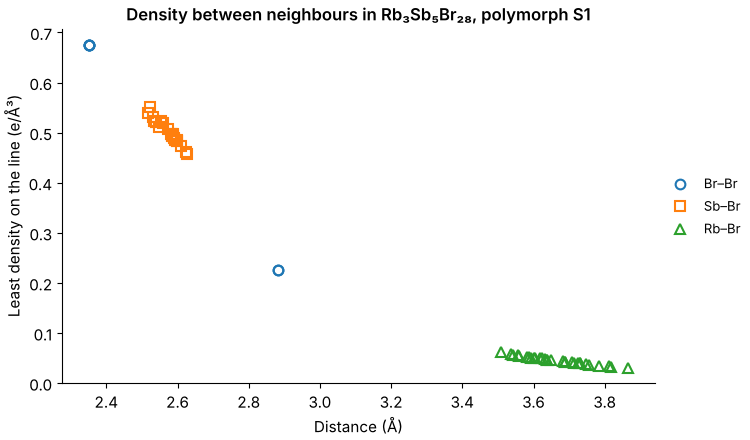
The least electron density on the straight line between each pair of neighbours, against their distance.

This is the density in e/Å³ along the densest contact of each pair of elements, against the share of the way from the first atom to the second.

| Share | Br–Br, 2.35 Å | Sb–Br, 2.52 Å | Rb–Br, 3.51 Å |
| --- | --- | --- | --- |
| 0.15 | 27.4 | 26.4 | 4.09 |
| 0.20 | 6.85 | 12.1 | 2.01 |
| 0.25 | 2.43 | 4.55 | 1.04 |
| 0.30 | 1.41 | 1.82 | 0.485 |
| 0.35 | 1.04 | 0.933 | 0.218 |
| 0.40 | 0.841 | 0.64 | 0.104 |
| 0.45 | 0.722 | 0.557 | 0.0649 |
| 0.50 | 0.676 | 0.561 | 0.0651 |
| 0.55 | 0.705 | 0.628 | 0.0955 |
| 0.60 | 0.807 | 0.764 | 0.165 |
| 0.65 | 0.998 | 0.974 | 0.297 |
| 0.70 | 1.36 | 1.29 | 0.537 |
| 0.75 | 2.39 | 1.98 | 0.941 |
| 0.80 | 6.84 | 4.84 | 1.61 |
| 0.85 | 27.4 | 20.1 | 4.1 |

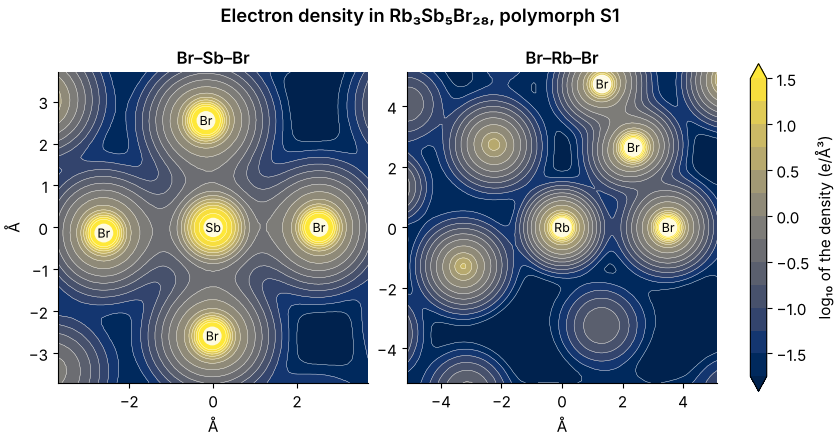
The density of all electrons in planes through Br–Sb–Br and Br–Rb–Br, with contours a quarter of a decade apart. Atoms within 0.35 Å of a plane are labelled.

The electron localisation function, ELF, is near 1 where electrons pair, 0.5 in a uniform gas, and near 0 between closed shells. It was found from the smooth valence orbitals on a grid of 54×80×80 points, so it is only qualitative near a nucleus, and means nothing inside the cores. These are its values along the same lines.

| Share | Br–Br | Sb–Br | Rb–Br |
| --- | --- | --- | --- |
| 0.25 | 0.65 | 0.19 | 0.88 |
| 0.30 | 0.70 | 0.32 | 0.80 |
| 0.35 | 0.73 | 0.39 | 0.54 |
| 0.40 | 0.73 | 0.42 | 0.14 |
| 0.45 | 0.70 | 0.51 | 0.03 |
| 0.50 | 0.68 | 0.64 | 0.05 |
| 0.55 | 0.67 | 0.73 | 0.29 |
| 0.60 | 0.68 | 0.78 | 0.69 |
| 0.65 | 0.68 | 0.79 | 0.84 |
| 0.70 | 0.66 | 0.77 | 0.89 |
| 0.75 | 0.61 | 0.73 | 0.91 |

| Pair | Mean ELF where the density is least |
| --- | --- |
| Br–Br | 0.52 |
| Sb–Br | 0.54 |
| Rb–Br | 0.02 |

Its maxima above 0.6 that lie over 0.45 Å from every nucleus mark bonding pairs, lone pairs, or the closed outer shell of an anion or a cation. One this close to a heavy atom can lie inside its core. In a void with almost no density the function is unreliable. Those over 0.5 Å beyond the nearest atom's covalent radius aren't listed. This is the highest beside each site.

| Nearest site | ELF | Fractional position | Distance (Å) | Next nearest | Its distance (Å) |
| --- | --- | --- | --- | --- | --- |
| Br26 | 0.94 | 0.333 0.250 0.662 | 0.85 | Br28 | 2.55 |
| Br20 | 0.94 | 0.574 0.925 0.550 | 0.82 | Br19 | 2.60 |
| Br28 | 0.93 | 0.093 0.138 0.688 | 0.83 | Br26 | 2.67 |
| Br19 | 0.93 | 0.241 0.900 0.612 | 0.87 | Br20 | 2.62 |
| Br1 | 0.92 | 0.741 0.112 0.625 | 0.82 | Sb1 | 2.87 |
| Br6 | 0.92 | 0.704 0.150 0.425 | 0.86 | Sb3 | 2.95 |
| Br5 | 0.92 | 0.241 0.362 0.350 | 0.85 | Sb4 | 2.88 |
| Br23 | 0.92 | 0.037 0.588 0.238 | 0.82 | Sb4 | 2.89 |
| Br13 | 0.92 | 0.426 0.625 0.862 | 0.84 | Sb4 | 2.83 |
| Br25 | 0.92 | 0.981 0.912 0.750 | 0.83 | Sb1 | 2.88 |
| Br16 | 0.92 | 0.389 0.188 0.888 | 0.88 | Sb1 | 2.94 |
| Br22 | 0.92 | 0.093 0.088 0.462 | 0.89 | Sb3 | 2.85 |
| Br11 | 0.92 | 0.981 0.788 0.525 | 0.85 | Sb3 | 2.79 |
| Br8 | 0.92 | 0.593 0.900 0.750 | 0.87 | Sb1 | 2.85 |
| Br14 | 0.92 | 0.870 0.825 0.325 | 0.86 | Br17 | 2.84 |
| Br4 | 0.92 | 0.611 0.400 0.975 | 0.83 | Sb4 | 2.83 |
| Br17 | 0.91 | 0.574 0.750 0.412 | 0.83 | Sb5 | 2.85 |
| Br27 | 0.91 | 0.796 0.188 0.875 | 0.84 | Sb1 | 2.94 |
| Br21 | 0.91 | 0.148 0.350 0.125 | 0.85 | Sb4 | 2.86 |
| Br24 | 0.91 | 0.278 0.812 0.338 | 0.86 | Sb3 | 2.88 |
| Br12 | 0.91 | 0.389 0.700 0.125 | 0.86 | Rb3 | 2.80 |
| Br18 | 0.91 | 0.074 0.512 0.450 | 0.84 | Sb2 | 2.83 |
| Br2 | 0.91 | 0.648 0.662 0.688 | 0.83 | Sb2 | 2.88 |
| Br10 | 0.91 | 0.796 0.400 0.438 | 0.84 | Sb5 | 2.83 |
| Br3 | 0.91 | 0.944 0.212 0.125 | 0.81 | Sb3 | 2.85 |
| Br7 | 0.91 | 0.093 0.300 0.838 | 0.81 | Sb2 | 2.89 |
| Br9 | 0.91 | 0.574 0.850 0.112 | 0.86 | Sb1 | 2.87 |
| Br15 | 0.91 | 0.407 0.412 0.700 | 0.88 | Sb5 | 2.89 |
| Rb2 | 0.90 | 0.926 0.600 0.925 | 0.77 | Br25 | 3.35 |
| Rb3 | 0.90 | 0.093 0.888 0.025 | 0.78 | Br14 | 3.08 |
| Rb1 | 0.90 | 0.407 0.112 0.188 | 0.76 | Br21 | 3.12 |
| Sb2 | 0.85 | 0.796 0.362 0.675 | 1.48 | Br15 | 2.95 |
| Sb5 | 0.83 | 0.352 0.600 0.388 | 1.42 | Br18 | 2.72 |

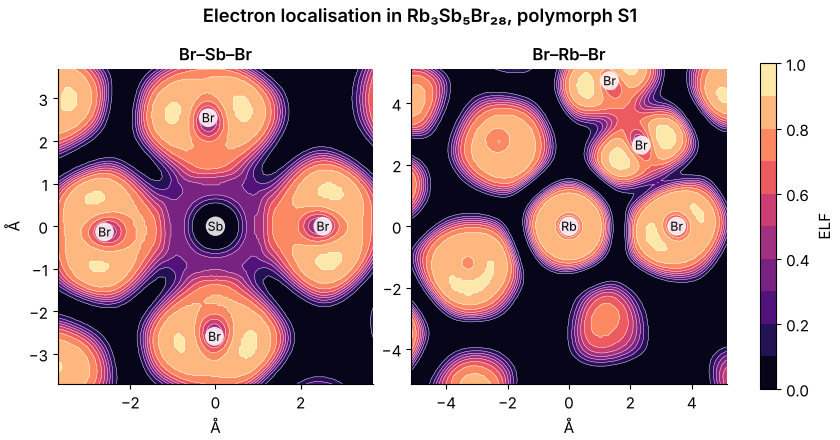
The electron localisation function of the valence electrons in planes through Br–Sb–Br and Br–Rb–Br. Atoms within 0.35 Å of a plane are labelled, and values inside their cores mean nothing. Any specks or ragged edges where the density is low are numerical noise.

VASP averages an electron's electrostatic energy in the smooth density over a small sphere round each nucleus. Between atoms of one element, a lower energy tends to bind the core electrons more tightly. It isn't a core level, which also feels exchange and correlation, and the true shape of the atom's own shells inside its sphere. So calculated core levels can split by more or less. These are VASP's values in eV, with the atoms in order of atomic number.

```
 average (electrostatic) potential at core
       1 -69.7864       2 -69.2310       3 -69.3693       4 -69.4271       5 -69.4472
       6 -69.6081       7 -69.4046       8 -69.5125       9 -69.6061      10 -69.3673
      11 -69.1838      12 -69.5644      13 -69.4924      14 -69.3484      15 -69.2969
      16 -69.5450      17 -69.3541      18 -69.2728      19 -69.6657      20 -70.0265
      21 -69.4938      22 -69.2953      23 -69.4121      24 -69.4251      25 -69.5431
      26 -70.1580      27 -69.5254      28 -70.0630      29 -59.7732      30 -60.0281
      31 -59.8833      32 -93.4801      33 -92.4364      34 -93.2876      35 -93.4142
      36 -92.4265
```

| Site | Energy at the core (eV) | Below the element's mean (eV) | Madelung potential of the Bader charges (V) | Of the nominal charges (V) |
| --- | --- | --- | --- | --- |
| Rb1 | -59.773 | -0.12 | -5.11 | -8.95 |
| Rb2 | -60.028 | +0.13 | -5.40 | -6.40 |
| Rb3 | -59.883 | -0.01 | -4.89 | -7.55 |
| Sb1 | -93.480 | +0.47 | -11.75 | -33.38 |
| Sb2 | -92.436 | -0.57 | -9.59 | -27.60 |
| Sb3 | -93.288 | +0.28 | -12.44 | -34.45 |
| Sb4 | -93.414 | +0.41 | -11.98 | -30.47 |
| Sb5 | -92.427 | -0.58 | -9.37 | -26.31 |
| Br1 | -69.786 | +0.27 | +3.15 | +7.81 |
| Br2 | -69.231 | -0.28 | +3.17 | +10.29 |
| Br3 | -69.369 | -0.15 | +3.75 | +8.59 |
| Br4 | -69.427 | -0.09 | +4.74 | +12.26 |
| Br5 | -69.447 | -0.07 | +4.02 | +10.32 |
| Br6 | -69.608 | +0.09 | +3.36 | +5.42 |
| Br7 | -69.405 | -0.11 | +3.17 | +10.50 |
| Br8 | -69.513 | 0.00 | +4.45 | +7.04 |
| Br9 | -69.606 | +0.09 | +4.53 | +10.84 |
| Br10 | -69.367 | -0.15 | +3.30 | +12.63 |
| Br11 | -69.184 | -0.33 | +3.16 | +7.72 |
| Br12 | -69.564 | +0.05 | +5.70 | +15.40 |
| Br13 | -69.492 | -0.02 | +3.73 | +8.97 |
| Br14 | -69.348 | -0.17 | +4.39 | +9.72 |
| Br15 | -69.297 | -0.22 | +3.69 | +14.79 |
| Br16 | -69.545 | +0.03 | +4.70 | +9.50 |
| Br17 | -69.354 | -0.16 | +2.96 | +12.25 |
| Br18 | -69.273 | -0.24 | +3.80 | +15.64 |
| Br19 | -69.666 | +0.15 | -1.34 | -3.74 |
| Br20 | -70.026 | +0.51 | -1.45 | -5.02 |
| Br21 | -69.494 | -0.02 | +4.46 | +10.65 |
| Br22 | -69.295 | -0.22 | +3.71 | +6.27 |
| Br23 | -69.412 | -0.10 | +4.62 | +12.33 |
| Br24 | -69.425 | -0.09 | +5.23 | +12.26 |
| Br25 | -69.543 | +0.03 | +4.64 | +7.87 |
| Br26 | -70.158 | +0.64 | -1.28 | -1.40 |
| Br27 | -69.525 | +0.01 | +5.13 | +11.60 |
| Br28 | -70.063 | +0.55 | +0.08 | +0.77 |

The Madelung potentials are Ewald sums over point charges at the other nuclei. A higher one binds electrons more tightly, but it leaves out the atom's own charge and the shapes of its neighbours, so it need not follow small shifts. Their energy, E = ½ Σ qV, is -2.06 eV per atom with the Bader charges and -14.24 with the nominal ones.
